# Carrier masses and polarons: LiPa2Cr6CuO24, polymorph S134

The bands are VASP's, in r²SCAN, with a Hubbard U where the polymorph has one.

The nominal charges in LiPa2Cr6CuO24 are Li +1, Pa +5, Cr +6, Cu +1 and O -2.

## Carrier masses and polarons of LiPa2Cr6CuO24 (S134)

The values are those of state S134, which stands for the polymorph.

### The bands

The cell, in Å, is the one relaxed in r²SCAN+rVV10, with 34 atoms. Tensors below are in its Cartesian frame, directions in square brackets are the nearest short multiples of its vectors, within 8°, and k-points are fractions of its reciprocal vectors.

```
    5.7643    -0.2973    -0.2788
    1.5261     8.5942    -0.4937
    0.1728     3.7016     8.7791
```

The density was found in r²SCAN without spin–orbit coupling, in VASP, with plane waves to 500 eV on a 5×3×3 mesh. rVV10, which serves the forces, is left out.

VASP printed these iterations, with the energy, its change and the residuals:

```
       N       E                     dE             d eps       ncg     rms          rms(c)
DAV:   1    -0.489225704520E+03   -0.48923E+03   -0.89954E+00 14480   0.340E+01    0.133E+01
DAV:   2    -0.488015400699E+03    0.12103E+01   -0.63862E+00 14144   0.422E+01    0.878E+00
DAV:   3    -0.487801347421E+03    0.21405E+00   -0.17437E+00 14032   0.164E+01    0.491E+00
DAV:   4    -0.487713091992E+03    0.88255E-01   -0.24146E-01 14832   0.476E+00    0.305E+00
DAV:   5    -0.487699812923E+03    0.13279E-01   -0.16948E-01 14928   0.281E+00    0.194E+00
DAV:   6    -0.487696822650E+03    0.29903E-02   -0.10672E-01 13048   0.270E+00    0.104E+00
DAV:   7    -0.487695425477E+03    0.13972E-02   -0.20126E-02 14680   0.904E-01    0.628E-01
DAV:   8    -0.487694421031E+03    0.10044E-02   -0.40542E-03 13416   0.512E-01    0.346E-01
DAV:   9    -0.487694726297E+03   -0.30527E-03   -0.27176E-03 13344   0.359E-01    0.193E-01
DAV:  10    -0.487694901076E+03   -0.17478E-03   -0.13406E-03 11424   0.341E-01    0.794E-02
DAV:  11    -0.487694921648E+03   -0.20572E-04   -0.19007E-04  7408   0.153E-01    0.426E-02
DAV:  12    -0.487694937372E+03   -0.15724E-04   -0.68325E-05  6840   0.109E-01    0.208E-02
DAV:  13    -0.487694943726E+03   -0.63534E-05   -0.43680E-05  5960   0.840E-02
   1 F= -.48769494E+03 E0= -.48769494E+03  d E =-.424766E-14
```

Transport needs the bands' slopes within a few kT of each edge, which a uniform mesh smooths over where a valley is narrow. So the levels were found on an 8×6×6 mesh. No band bends sharply enough near an edge to need a finer spacing there. The mesh has 148 distinct k-points. 5 valence and 19 conduction bands come within 1.2 eV of the edges, and BoltzTraP2 fitted each by a Fourier series that reaches 99 Å in real space. The density, the levels and the fit took 3295 s on 16 CPUs (AMD EPYC).

These are the levels in eV that VASP returned at those k-points, beginning with the nearest to either edge. V1 is the highest valence level and C1 the lowest conduction level.

| k | V3 | V2 | V1 | C1 | C2 | C3 |
| --- | --- | --- | --- | --- | --- | --- |
| (0.5, 0.5, 0) | 2.3912 | 2.5935 | 3.1270 | 3.9015 | 3.9705 | 4.0718 |
| (0, 0.167, 0.5) | 2.0543 | 2.5029 | 3.0117 | 3.8314 | 3.9465 | 4.0089 |
| (0, 0, 0.5) | 2.0533 | 2.5030 | 3.0136 | 3.8317 | 3.9305 | 4.0264 |
| (0, 0.333, 0.5) | 2.0566 | 2.5025 | 3.0071 | 3.8365 | 3.9633 | 4.0103 |
| (0, 0.167, 0.333) | 2.0539 | 2.5008 | 3.0103 | 3.8369 | 3.9498 | 4.0137 |
| (0, 0, 0.333) | 2.0529 | 2.5019 | 3.0155 | 3.8373 | 3.9332 | 4.0230 |
| (0, 0.333, −0.333) | 2.0552 | 2.5041 | 3.0181 | 3.8385 | 3.9577 | 4.0135 |
| (0, 0.167, −0.333) | 2.0534 | 2.5035 | 3.0195 | 3.8393 | 3.9325 | 4.0285 |
| (0.5, 0.333, 0) | 2.3898 | 2.5940 | 3.1176 | 3.9194 | 3.9908 | 4.0749 |
| (0, 0.5, 0.5) | 2.0580 | 2.5022 | 3.0045 | 3.8412 | 3.9643 | 4.0258 |
| (0.5, 0.5, 0.167) | 2.3906 | 2.5934 | 3.1169 | 3.9015 | 3.9752 | 4.0800 |
| (0, 0.5, 0.333) | 2.0568 | 2.5028 | 3.0123 | 3.8417 | 3.9675 | 4.0211 |
| (0, 0.333, 0.333) | 2.0560 | 2.5011 | 3.0084 | 3.8419 | 3.9574 | 4.0285 |
| (0.5, 0.333, −0.167) | 2.3896 | 2.5945 | 3.1151 | 3.9145 | 4.0043 | 4.0796 |
| (0.375, 0.5, 0) | 2.3352 | 2.5853 | 3.1138 | 3.9075 | 3.9761 | 4.0572 |
| (0.375, 0.333, 0) | 2.3417 | 2.5791 | 3.1134 | 3.9392 | 3.9653 | 4.0574 |
| (0, 0.167, 0.167) | 2.0522 | 2.4992 | 3.0171 | 3.8449 | 3.9389 | 4.0410 |
| (0, 0, 0.167) | 2.0514 | 2.4997 | 3.0195 | 3.8455 | 3.9298 | 4.0422 |
| (0, 0.333, 0.167) | 2.0541 | 2.5013 | 3.0210 | 3.8466 | 3.9506 | 4.0434 |
| (0, 0.5, 0.167) | 2.0546 | 2.5041 | 3.0282 | 3.8477 | 3.9556 | 4.0326 |
| (0, 0, 0) | 2.0504 | 2.4985 | 3.0217 | 3.8479 | 3.9253 | 4.0605 |
| (0.375, 0.333, −0.167) | 2.3399 | 2.5813 | 3.1094 | 3.9347 | 3.9819 | 4.0681 |
| (0, 0.167, 0) | 2.0514 | 2.4998 | 3.0251 | 3.8501 | 3.9286 | 4.0649 |
| (0, 0.167, −0.167) | 2.0522 | 2.5019 | 3.0261 | 3.8512 | 3.9247 | 4.0476 |
| (0, 0.333, −0.167) | 2.0536 | 2.5043 | 3.0309 | 3.8513 | 3.9375 | 4.0383 |
| (0, 0.333, 0) | 2.0530 | 2.5029 | 3.0324 | 3.8539 | 3.9360 | 4.0557 |
| (0.375, 0.5, 0.167) | 2.3363 | 2.5836 | 3.1042 | 3.9093 | 3.9707 | 4.0552 |
| (0.5, 0.333, 0.167) | 2.3891 | 2.5935 | 3.1038 | 3.9263 | 3.9882 | 4.0878 |
| (0.375, 0.5, −0.167) | 2.3334 | 2.5860 | 3.1032 | 3.9068 | 3.9869 | 4.0644 |
| (0, 0.5, 0) | 2.0536 | 2.5047 | 3.0364 | 3.8555 | 3.9401 | 4.0418 |
| (0.5, 0.167, −0.167) | 2.3873 | 2.5956 | 3.1004 | 3.9519 | 4.0536 | 4.0872 |
| (0.5, 0.167, 0) | 2.3873 | 2.5945 | 3.0995 | 3.9683 | 4.0283 | 4.0917 |
| (0.375, 0.167, −0.167) | 2.3419 | 2.5796 | 3.0992 | 3.9684 | 4.0219 | 4.0660 |
| (0.5, 0.333, −0.333) | 2.3886 | 2.5945 | 3.0986 | 3.9168 | 4.0090 | 4.0973 |
| (0.375, −0.333, 0) | 2.3303 | 2.5896 | 3.0984 | 3.9189 | 4.0056 | 4.0733 |
| (0.375, 0.333, 0.167) | 2.3425 | 2.5775 | 3.0983 | 3.9407 | 3.9633 | 4.0591 |
| (0.375, 0.167, 0) | 2.3430 | 2.5773 | 3.0981 | 3.9752 | 4.0079 | 4.0635 |
| (0.5, 0.5, 0.333) | 2.3896 | 2.5930 | 3.0976 | 3.9025 | 3.9825 | 4.0979 |
| (0.375, −0.333, 0.167) | 2.3314 | 2.5893 | 3.0959 | 3.9157 | 4.0107 | 4.0683 |
| (0.375, 0.333, −0.333) | 2.3392 | 2.5821 | 3.0908 | 3.9354 | 3.9937 | 4.0771 |
| (0.5, 0.167, −0.333) | 2.3866 | 2.5965 | 3.0908 | 3.9472 | 4.0647 | 4.1039 |
| (0.5, 0, 0) | 2.3861 | 2.5946 | 3.0907 | 4.0029 | 4.0571 | 4.1010 |
| (0.5, 0.167, 0.167) | 2.3866 | 2.5943 | 3.0894 | 3.9816 | 4.0242 | 4.1051 |
| (0.5, 0.5, 0.5) | 2.3891 | 2.5928 | 3.0884 | 3.9034 | 3.9851 | 4.1062 |
| (0.5, 0.333, 0.333) | 2.3881 | 2.5935 | 3.0882 | 3.9283 | 3.9958 | 4.1048 |
| (0.5, 0, 0.167) | 2.3859 | 2.5954 | 3.0878 | 3.9940 | 4.0709 | 4.0956 |
| (0.125, 0.167, −0.333) | 2.0811 | 2.5168 | 3.0366 | 3.8712 | 3.9497 | 4.0114 |
| (0.375, −0.333, −0.167) | 2.3286 | 2.5886 | 3.0866 | 3.9244 | 4.0025 | 4.0837 |
| (0.375, 0.167, −0.333) | 2.3409 | 2.5819 | 3.0865 | 3.9694 | 4.0315 | 4.0803 |
| (0.25, 0.333, 0) | 2.2120 | 2.5485 | 3.0857 | 3.9247 | 3.9806 | 4.0248 |
| (0.5, 0.333, 0.5) | 2.3879 | 2.5940 | 3.0857 | 3.9238 | 4.0038 | 4.1079 |
| (0.125, 0, −0.333) | 2.0845 | 2.5165 | 3.0296 | 3.8729 | 3.9496 | 4.0129 |
| (0.375, 0.5, 0.333) | 2.3357 | 2.5826 | 3.0849 | 3.9112 | 3.9701 | 4.0647 |
| (0.375, 0.167, 0.167) | 2.3432 | 2.5772 | 3.0846 | 3.9813 | 4.0104 | 4.0740 |
| (0.375, 0.5, −0.333) | 2.3328 | 2.5849 | 3.0841 | 3.9089 | 3.9906 | 4.0739 |
| (0.125, 0.333, −0.333) | 2.0744 | 2.5176 | 3.0354 | 3.8742 | 3.9553 | 3.9950 |
| (0.375, 0, 0) | 2.3378 | 2.5816 | 3.0834 | 4.0015 | 4.0325 | 4.0933 |
| (0.375, −0.167, 0) | 2.3315 | 2.5877 | 3.0833 | 3.9682 | 4.0195 | 4.1090 |
| (0.375, 0, −0.167) | 2.3371 | 2.5822 | 3.0832 | 3.9929 | 4.0365 | 4.0869 |
| (0.125, −0.167, 0.5) | 2.0815 | 2.5191 | 3.0193 | 3.8755 | 3.9455 | 4.0202 |
| (0.25, 0.333, −0.167) | 2.2101 | 2.5513 | 3.0826 | 3.9244 | 3.9821 | 4.0254 |
| (0.25, 0.5, 0) | 2.2042 | 2.5550 | 3.0825 | 3.9144 | 3.9852 | 4.0211 |
| (0.125, 0.167, 0.5) | 2.0817 | 2.5164 | 3.0247 | 3.8761 | 3.9570 | 4.0110 |
| (0.375, −0.167, 0.167) | 2.3323 | 2.5890 | 3.0819 | 3.9565 | 4.0333 | 4.1064 |
| (0.125, 0, 0.5) | 2.0844 | 2.5182 | 3.0233 | 3.8764 | 3.9532 | 4.0054 |
| (0.5, 0, 0.333) | 2.3855 | 2.5968 | 3.0817 | 3.9769 | 4.0828 | 4.1094 |
| (0.375, −0.333, 0.333) | 2.3309 | 2.5879 | 3.0816 | 3.9177 | 4.0034 | 4.0736 |
| (0.125, 0.167, −0.167) | 2.0815 | 2.5145 | 3.0459 | 3.8767 | 3.9474 | 4.0294 |
| (0.125, 0.333, −0.167) | 2.0746 | 2.5174 | 3.0503 | 3.8773 | 3.9474 | 4.0168 |
| (0.5, 0.167, 0.5) | 2.3860 | 2.5963 | 3.0807 | 3.9564 | 4.0613 | 4.1039 |
| (0.125, 0.333, 0) | 2.0750 | 2.5151 | 3.0513 | 3.8775 | 3.9605 | 4.0400 |
| (0.125, 0.333, 0.167) | 2.0753 | 2.5130 | 3.0372 | 3.8776 | 3.9834 | 4.0272 |
| (0.375, 0.333, 0.333) | 2.3417 | 2.5782 | 3.0805 | 3.9421 | 3.9699 | 4.0736 |
| (0.5, 0.167, 0.333) | 2.3860 | 2.5953 | 3.0803 | 3.9740 | 4.0409 | 4.1093 |
| (0.125, 0.5, 0.167) | 2.0727 | 2.5180 | 3.0405 | 3.8782 | 3.9780 | 4.0298 |
| (0.125, 0.333, 0.5) | 2.0752 | 2.5156 | 3.0217 | 3.8784 | 3.9665 | 3.9967 |
| (0.125, 0.5, 0.333) | 2.0729 | 2.5165 | 3.0239 | 3.8787 | 3.9641 | 4.0310 |
| (0.125, −0.167, −0.333) | 2.0814 | 2.5169 | 3.0213 | 3.8794 | 3.9380 | 4.0281 |
| (0.5, 0, 0.5) | 2.3852 | 2.5975 | 3.0786 | 3.9693 | 4.0765 | 4.1373 |
| (0.125, −0.333, 0.333) | 2.0761 | 2.5200 | 3.0249 | 3.8796 | 3.9554 | 4.0320 |
| (0.125, −0.333, 0.5) | 2.0762 | 2.5182 | 3.0160 | 3.8799 | 3.9370 | 4.0355 |
| (0.125, 0.333, 0.333) | 2.0756 | 2.5132 | 3.0226 | 3.8812 | 3.9794 | 4.0126 |
| (0.375, 0.333, 0.5) | 2.3401 | 2.5806 | 3.0769 | 3.9405 | 3.9836 | 4.0820 |
| (0.25, 0.167, −0.167) | 2.2170 | 2.5481 | 3.0768 | 3.9533 | 3.9907 | 4.0257 |
| (0.375, −0.167, −0.167) | 2.3304 | 2.5867 | 3.0767 | 3.9748 | 4.0159 | 4.1085 |
| (0.125, 0.167, 0) | 2.0817 | 2.5119 | 3.0433 | 3.8816 | 3.9602 | 4.0331 |
| (0.375, 0, 0.167) | 2.3380 | 2.5831 | 3.0765 | 4.0066 | 4.0300 | 4.1048 |
| (0.125, 0, −0.167) | 2.0844 | 2.5140 | 3.0352 | 3.8820 | 3.9485 | 4.0236 |
| (0.375, 0, −0.333) | 2.3366 | 2.5842 | 3.0759 | 3.9829 | 4.0388 | 4.0997 |
| (0.375, 0.5, 0.5) | 2.3339 | 2.5832 | 3.0753 | 3.9115 | 3.9788 | 4.0756 |
| (0.125, 0.5, 0.5) | 2.0729 | 2.5164 | 3.0170 | 3.8829 | 3.9486 | 4.0111 |
| (0.25, 0.167, 0) | 2.2186 | 2.5449 | 3.0752 | 3.9473 | 4.0037 | 4.0253 |
| (0.125, 0.5, −0.333) | 2.0722 | 2.5179 | 3.0264 | 3.8830 | 3.9474 | 3.9920 |
| (0.125, 0.5, −0.167) | 2.0722 | 2.5195 | 3.0432 | 3.8830 | 3.9520 | 3.9965 |
| (0.125, 0.5, 0) | 2.0726 | 2.5195 | 3.0504 | 3.8841 | 3.9580 | 4.0240 |
| (0.375, −0.167, 0.333) | 2.3319 | 2.5892 | 3.0738 | 3.9506 | 4.0330 | 4.1101 |
| (0.25, 0.5, −0.167) | 2.2023 | 2.5554 | 3.0735 | 3.9130 | 3.9867 | 4.0150 |
| (0.375, 0.167, 0.5) | 2.3412 | 2.5820 | 3.0733 | 3.9826 | 4.0197 | 4.0897 |
| (0.375, −0.333, −0.333) | 2.3281 | 2.5873 | 3.0728 | 3.9271 | 4.0016 | 4.0864 |
| (0.25, 0.5, 0.167) | 2.2058 | 2.5529 | 3.0726 | 3.9177 | 3.9801 | 4.0203 |
| (0.375, 0.167, 0.333) | 2.3424 | 2.5797 | 3.0725 | 3.9912 | 4.0086 | 4.0882 |
| (0.125, 0.167, 0.333) | 2.0823 | 2.5137 | 3.0221 | 3.8870 | 3.9726 | 4.0169 |
| (0.125, −0.333, −0.333) | 2.0757 | 2.5175 | 3.0194 | 3.8871 | 3.9321 | 4.0167 |
| (0.25, 0.333, 0.167) | 2.2134 | 2.5461 | 3.0705 | 3.9247 | 3.9853 | 4.0192 |
| (0.125, 0.167, 0.167) | 2.0820 | 2.5114 | 3.0314 | 3.8877 | 3.9756 | 4.0235 |
| (0.125, −0.167, 0.333) | 2.0816 | 2.5203 | 3.0240 | 3.8877 | 3.9564 | 4.0158 |
| (0.375, −0.333, 0.5) | 2.3293 | 2.5869 | 3.0703 | 3.9235 | 3.9988 | 4.0805 |
| (0.375, 0, 0.333) | 2.3374 | 2.5853 | 3.0692 | 3.9950 | 4.0362 | 4.1111 |
| (0.375, 0, 0.5) | 2.3366 | 2.5857 | 3.0688 | 3.9831 | 4.0372 | 4.1155 |
| (0.375, −0.167, −0.333) | 2.3302 | 2.5868 | 3.0688 | 3.9679 | 4.0209 | 4.0986 |
| (0.125, −0.333, 0.167) | 2.0763 | 2.5210 | 3.0374 | 3.8898 | 3.9638 | 4.0287 |
| (0.25, −0.333, 0) | 2.2032 | 2.5577 | 3.0683 | 3.9268 | 4.0003 | 4.0312 |
| (0.375, −0.167, 0.5) | 2.3309 | 2.5879 | 3.0673 | 3.9553 | 4.0255 | 4.1020 |
| (0.125, −0.167, −0.167) | 2.0806 | 2.5159 | 3.0283 | 3.8910 | 3.9392 | 4.0249 |
| (0.125, −0.333, −0.167) | 2.0753 | 2.5185 | 3.0319 | 3.8917 | 3.9401 | 4.0103 |
| (0.25, −0.333, 0.167) | 2.2045 | 2.5578 | 3.0646 | 3.9256 | 4.0031 | 4.0337 |
| (0.25, 0.333, −0.333) | 2.2098 | 2.5519 | 3.0645 | 3.9261 | 3.9855 | 4.0220 |
| (0.125, 0, 0) | 2.0841 | 2.5130 | 3.0347 | 3.8938 | 3.9541 | 4.0261 |
| (0.125, 0, 0.333) | 2.0851 | 2.5173 | 3.0225 | 3.8941 | 3.9571 | 4.0157 |
| (0.25, 0.167, −0.333) | 2.2163 | 2.5508 | 3.0639 | 3.9518 | 3.9947 | 4.0252 |
| (0.25, 0, −0.167) | 2.2158 | 2.5489 | 3.0625 | 3.9738 | 3.9955 | 4.0249 |
| (0.125, −0.333, 0) | 2.0760 | 2.5203 | 3.0411 | 3.8962 | 3.9508 | 4.0210 |
| (0.25, 0, 0) | 2.2168 | 2.5479 | 3.0618 | 3.9734 | 4.0023 | 4.0397 |
| (0.25, 0.167, 0.167) | 2.2194 | 2.5445 | 3.0609 | 3.9479 | 4.0160 | 4.0274 |
| (0.25, −0.333, −0.167) | 2.2014 | 2.5560 | 3.0586 | 3.9293 | 3.9831 | 4.0310 |
| (0.25, −0.167, 0) | 2.2092 | 2.5542 | 3.0581 | 3.9600 | 3.9961 | 4.0515 |
| (0.125, −0.167, 0) | 2.0808 | 2.5170 | 3.0333 | 3.9022 | 3.9463 | 4.0283 |
| (0.125, 0, 0.167) | 2.0847 | 2.5146 | 3.0282 | 3.9025 | 3.9610 | 4.0248 |
| (0.25, 0.5, −0.333) | 2.2020 | 2.5537 | 3.0552 | 3.9204 | 3.9701 | 4.0209 |
| (0.25, 0, −0.333) | 2.2152 | 2.5515 | 3.0546 | 3.9679 | 3.9989 | 4.0188 |
| (0.25, −0.167, 0.167) | 2.2102 | 2.5563 | 3.0546 | 3.9538 | 4.0103 | 4.0535 |
| (0.25, 0.5, 0.333) | 2.2055 | 2.5511 | 3.0543 | 3.9234 | 3.9667 | 4.0190 |
| (0.125, −0.167, 0.167) | 2.0817 | 2.5192 | 3.0310 | 3.9042 | 3.9549 | 4.0272 |
| (0.25, −0.167, −0.167) | 2.2080 | 2.5528 | 3.0534 | 3.9616 | 3.9848 | 4.0370 |
| (0.25, 0, 0.167) | 2.2174 | 2.5498 | 3.0531 | 3.9839 | 3.9968 | 4.0527 |
| (0.25, 0.333, 0.333) | 2.2132 | 2.5466 | 3.0530 | 3.9294 | 3.9817 | 4.0215 |
| (0.25, −0.333, 0.333) | 2.2042 | 2.5561 | 3.0513 | 3.9255 | 3.9864 | 4.0334 |
| (0.25, 0.333, 0.5) | 2.2114 | 2.5495 | 3.0501 | 3.9321 | 3.9773 | 4.0275 |
| (0.25, 0.167, 0.5) | 2.2173 | 2.5506 | 3.0500 | 3.9536 | 3.9990 | 4.0291 |
| (0.25, 0.167, 0.333) | 2.2189 | 2.5474 | 3.0485 | 3.9526 | 4.0109 | 4.0331 |
| (0.25, −0.167, 0.333) | 2.2098 | 2.5568 | 3.0467 | 3.9447 | 4.0093 | 4.0437 |
| (0.25, 0, 0.5) | 2.2157 | 2.5535 | 3.0460 | 3.9640 | 4.0034 | 4.0274 |
| (0.25, 0.5, 0.5) | 2.2037 | 2.5515 | 3.0459 | 3.9286 | 3.9583 | 4.0207 |
| (0.25, −0.333, −0.333) | 2.2011 | 2.5542 | 3.0455 | 3.9348 | 3.9701 | 4.0263 |
| (0.25, −0.167, −0.333) | 2.2078 | 2.5532 | 3.0455 | 3.9553 | 3.9864 | 4.0271 |
| (0.25, 0, 0.333) | 2.2168 | 2.5527 | 3.0452 | 3.9777 | 3.9963 | 4.0445 |
| (0.25, −0.167, 0.5) | 2.2086 | 2.5552 | 3.0421 | 3.9441 | 3.9968 | 4.0330 |
| (0.25, −0.333, 0.5) | 2.2026 | 2.5543 | 3.0419 | 3.9311 | 3.9722 | 4.0275 |

BoltzTraP2 returned 3.1270 eV for the valence band's top and 3.8312 eV for the conduction band's bottom. Their difference is a gap of 0.704 eV, against 0.721 eV in the run that relaxed the cell, which had rVV10 and other settings. A semilocal gap is too narrow, and a hybrid functional widens it by mixing in exact exchange. In separate runs in our DFT code, the dielectric-dependent hybrid of r²SCAN made this state's gap 0.891 eV wider than r²SCAN did, so for transport the two sides were moved that much further apart. That matters only for carriers that heat excites across it, and leaves the masses as they are.

A series can swing between its points, so 40 further k-points beside the edges were calculated and kept out of the fit:

| k | V1 calculated | V1 fitted | C1 calculated | C1 fitted |
| --- | --- | --- | --- | --- |
| (0.004, −0.012, 0.326) | 3.0159 | 3.0159 | 3.8384 | 3.8385 |
| (−0.02, −0.009, 0.352) | 3.0163 | 3.0163 | 3.8357 | 3.8351 |
| (−0.012, 0.032, 0.286) | 3.0159 | 3.0159 | 3.8384 | 3.8380 |
| (−0.051, 0.059, 0.371) | 3.0157 | 3.0157 | 3.8386 | 3.8376 |
| (0.004, −0.012, 0.493) | 3.0136 | 3.0136 | 3.8318 | 3.8318 |
| (−0.02, −0.009, −0.481) | 3.0138 | 3.0138 | 3.8332 | 3.8333 |
| (−0.012, 0.032, 0.453) | 3.0135 | 3.0135 | 3.8319 | 3.8318 |
| (−0.051, 0.059, −0.462) | 3.0148 | 3.0148 | 3.8408 | 3.8411 |
| (0.004, 0.155, 0.326) | 3.0108 | 3.0108 | 3.8373 | 3.8374 |
| (−0.02, 0.158, 0.352) | 3.0105 | 3.0105 | 3.8358 | 3.8355 |
| (−0.012, 0.199, 0.286) | 3.0111 | 3.0111 | 3.8403 | 3.8401 |
| (−0.051, 0.226, 0.371) | 3.0098 | 3.0098 | 3.8433 | 3.8437 |
| (0.004, 0.155, 0.493) | 3.0119 | 3.0118 | 3.8314 | 3.8314 |
| (−0.02, 0.158, −0.481) | 3.0123 | 3.0123 | 3.8325 | 3.8326 |
| (−0.012, 0.199, 0.453) | 3.0094 | 3.0094 | 3.8326 | 3.8327 |
| (−0.051, 0.226, −0.462) | 3.0120 | 3.0120 | 3.8401 | 3.8412 |
| (0.004, 0.322, 0.493) | 3.0072 | 3.0073 | 3.8362 | 3.8362 |
| (−0.02, 0.325, −0.481) | 3.0078 | 3.0078 | 3.8367 | 3.8371 |
| (−0.012, 0.365, 0.453) | 3.0053 | 3.0054 | 3.8394 | 3.8397 |
| (−0.051, 0.392, −0.462) | 3.0080 | 3.0080 | 3.8457 | 3.8468 |
| (0.379, 0.488, −0.007) | 3.1150 | 3.1151 | 3.9080 | 3.9082 |
| (0.355, 0.491, 0.019) | 3.1100 | 3.1101 | 3.9101 | 3.9107 |
| (0.363, −0.468, −0.047) | 3.1077 | 3.1077 | 3.9070 | 3.9070 |
| (0.324, −0.441, 0.038) | 3.0977 | 3.0977 | 3.9115 | 3.9127 |
| (−0.496, 0.322, −0.007) | 3.1165 | 3.1164 | 3.9213 | 3.9212 |
| (0.48, 0.325, 0.019) | 3.1170 | 3.1169 | 3.9244 | 3.9251 |
| (0.488, 0.365, −0.047) | 3.1222 | 3.1222 | 3.9130 | 3.9135 |
| (0.449, 0.392, 0.038) | 3.1216 | 3.1215 | 3.9153 | 3.9169 |
| (−0.496, 0.322, −0.174) | 3.1135 | 3.1136 | 3.9160 | 3.9159 |
| (0.48, 0.325, −0.148) | 3.1167 | 3.1167 | 3.9183 | 3.9191 |
| (0.488, 0.365, −0.214) | 3.1128 | 3.1129 | 3.9110 | 3.9112 |
| (0.449, 0.392, −0.129) | 3.1205 | 3.1204 | 3.9120 | 3.9132 |
| (−0.496, 0.488, −0.007) | 3.1270 | 3.1269 | 3.9015 | 3.9015 |
| (0.48, 0.491, 0.019) | 3.1266 | 3.1265 | 3.9019 | 3.9019 |
| (0.488, −0.468, −0.047) | 3.1250 | 3.1249 | 3.9021 | 3.9019 |
| (0.449, −0.441, 0.038) | 3.1222 | 3.1221 | 3.9024 | 3.9015 |
| (−0.496, 0.488, 0.159) | 3.1171 | 3.1171 | 3.9018 | 3.9018 |
| (0.48, 0.491, 0.185) | 3.1143 | 3.1143 | 3.9023 | 3.9023 |
| (0.488, −0.468, 0.12) | 3.1220 | 3.1220 | 3.9015 | 3.9012 |
| (0.449, −0.441, 0.205) | 3.1110 | 3.1110 | 3.9025 | 3.9015 |

Over all the bands, weighted by how near each level is to its edge, the root mean square miss is 1.3 meV. The series doesn't overshoot the calculated edges.

### Valleys and band edges

A valley is a minimum of a band's distance from the gap. Minima with a barrier of under 15 meV between them count as one valley, which is placed at a point of symmetry if it holds one, and its depth is that of its lowest point. These lie within 0.3 eV of their edge. Copies are those that symmetry makes, less any that are joined in that way, and more copies or bands hold more carriers at the same energy.

| Carriers | k | Depth (eV) | Copies | Bands |
| --- | --- | --- | --- | --- |
| holes | (0.5, 0.5, 0) | 0.000 | 1 | 1 |
| electrons | (0, 0, 0.5) | 0.000 | 1 | 1 |
| electrons | (0, 0, 0) | 0.093 | 1 | 1 |
| electrons | (−0.139, −0.458, 0.292) | 0.157 | 2 | 1 |
| electrons | (0.153, 0.188, 0.333) | 0.215 | 2 | 1 |
| electrons | (0, 0.5, 0.5) | 0.277 | 1 | 1 |

The highest valence band is 0.12 eV wide among the calculated points, and the lowest conduction band 0.18 eV.

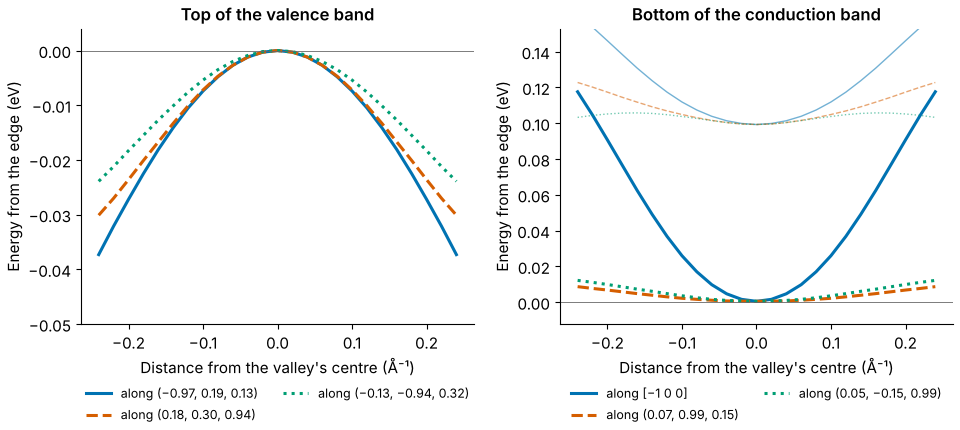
The interpolated bands of LiPa2Cr6CuO24 (S134) near each edge, in r²SCAN, along the three principal axes of that side's conductivity. Thick lines are the band at the edge, and thin ones any of the next three that come into view. The two panels have their own scales.

The band at the holes' edge, in eV from that edge, through k = (0.5, 0.5, 0):

| Distance (Å⁻¹) | Along (−0.97, 0.19, 0.13) | Along (0.18, 0.30, 0.94) | Along (−0.13, −0.94, 0.32) |
| --- | --- | --- | --- |
| −0.24 | −0.0373 | −0.0301 | −0.0239 |
| −0.22 | −0.0321 | −0.0270 | −0.0212 |
| −0.20 | −0.0272 | −0.0236 | −0.0183 |
| −0.18 | −0.0225 | −0.0201 | −0.0155 |
| −0.16 | −0.0181 | −0.0167 | −0.0127 |
| −0.14 | −0.0141 | −0.0133 | −0.0101 |
| −0.12 | −0.0105 | −0.0101 | −0.0076 |
| −0.10 | −0.0074 | −0.0072 | −0.0054 |
| −0.08 | −0.0048 | −0.0047 | −0.0035 |
| −0.06 | −0.0027 | −0.0027 | −0.0020 |
| −0.04 | −0.0012 | −0.0012 | −0.0009 |
| −0.02 | −0.0003 | −0.0003 | −0.0002 |
| 0.00 | 0.0000 | 0.0000 | 0.0000 |
| 0.02 | −0.0003 | −0.0003 | −0.0002 |
| 0.04 | −0.0012 | −0.0012 | −0.0009 |
| 0.06 | −0.0027 | −0.0027 | −0.0020 |
| 0.08 | −0.0048 | −0.0047 | −0.0035 |
| 0.10 | −0.0074 | −0.0072 | −0.0054 |
| 0.12 | −0.0105 | −0.0101 | −0.0076 |
| 0.14 | −0.0141 | −0.0133 | −0.0101 |
| 0.16 | −0.0181 | −0.0167 | −0.0127 |
| 0.18 | −0.0225 | −0.0201 | −0.0155 |
| 0.20 | −0.0272 | −0.0236 | −0.0183 |
| 0.22 | −0.0321 | −0.0270 | −0.0212 |
| 0.24 | −0.0373 | −0.0301 | −0.0239 |

Its rise is its mean move away from the gap at ±0.04 Å⁻¹, and a parabola has m/mₑ = 3.81 eV Å² × k² over that rise. These masses are the fitted series' at this one point, and the next section's average over all the warm carriers. A rise that is smaller than the fit's miss of 1.3 meV gives only a rough one.

| Along | Rise (meV) | Mass (mₑ) |
| --- | --- | --- |
| (−0.97, 0.19, 0.13) | 1.20 | 5.1 |
| (0.18, 0.30, 0.94) | 1.20 | 5.1 |
| (−0.13, −0.94, 0.32) | 0.90 | 6.8 |

The band at the electrons' edge, in eV from that edge, through k = (0, 0, 0.5):

| Distance (Å⁻¹) | Along [−1 0 0] | Along (0.07, 0.99, 0.15) | Along (0.05, −0.15, 0.99) |
| --- | --- | --- | --- |
| −0.24 | 0.1176 | 0.0087 | 0.0122 |
| −0.22 | 0.1046 | 0.0077 | 0.0111 |
| −0.20 | 0.0907 | 0.0068 | 0.0099 |
| −0.18 | 0.0765 | 0.0058 | 0.0086 |
| −0.16 | 0.0624 | 0.0048 | 0.0073 |
| −0.14 | 0.0491 | 0.0039 | 0.0061 |
| −0.12 | 0.0368 | 0.0030 | 0.0048 |
| −0.10 | 0.0260 | 0.0022 | 0.0036 |
| −0.08 | 0.0170 | 0.0016 | 0.0025 |
| −0.06 | 0.0098 | 0.0011 | 0.0016 |
| −0.04 | 0.0047 | 0.0007 | 0.0010 |
| −0.02 | 0.0016 | 0.0006 | 0.0007 |
| 0.00 | 0.0005 | 0.0005 | 0.0005 |
| 0.02 | 0.0016 | 0.0006 | 0.0007 |
| 0.04 | 0.0047 | 0.0007 | 0.0010 |
| 0.06 | 0.0098 | 0.0011 | 0.0016 |
| 0.08 | 0.0170 | 0.0016 | 0.0025 |
| 0.10 | 0.0260 | 0.0022 | 0.0036 |
| 0.12 | 0.0368 | 0.0030 | 0.0048 |
| 0.14 | 0.0491 | 0.0039 | 0.0061 |
| 0.16 | 0.0624 | 0.0048 | 0.0073 |
| 0.18 | 0.0765 | 0.0058 | 0.0086 |
| 0.20 | 0.0907 | 0.0068 | 0.0099 |
| 0.22 | 0.1046 | 0.0077 | 0.0111 |
| 0.24 | 0.1176 | 0.0087 | 0.0122 |

Its rises and masses are found in the same way. A rise that is smaller than the fit's miss gives only a rough mass.

| Along | Rise (meV) | Mass (mₑ) |
| --- | --- | --- |
| [−1 0 0] | 4.20 | 1.5 |
| (0.07, 0.99, 0.15) | 0.20 | flat |
| (0.05, −0.15, 0.99) | 0.50 | 12 |

### Effective masses

The mass that counts for conduction averages over every valley and band that the carriers occupy. With one time τ between collisions, σ = ne²τ/m, so the calculated σ/τ and n give the tensor 1/m without any knowledge of τ.

For holes at 300 K, BoltzTraP2 returned these densities and conductivities, with σ/τ in 10¹⁶ S/(m s):

| Fermi level into the band (eV) | Holes per cm³ | xx | xy | xz | yy | yz | zz |
| --- | --- | --- | --- | --- | --- | --- | --- |
| −0.280 | 1.14×10¹⁶ | 0.0033 | −0.0004 | −0.0002 | 0.0011 | 0.0002 | 0.0015 |
| −0.260 | 2.46×10¹⁶ | 0.0071 | −0.0009 | −0.0004 | 0.0024 | 0.0005 | 0.0034 |
| −0.240 | 5.34×10¹⁶ | 0.0154 | −0.0019 | −0.0010 | 0.0051 | 0.0011 | 0.0073 |
| −0.220 | 1.16×10¹⁷ | 0.0333 | −0.0041 | −0.0021 | 0.0112 | 0.0024 | 0.0158 |
| −0.200 | 2.51×10¹⁷ | 0.0723 | −0.0089 | −0.0045 | 0.0242 | 0.0052 | 0.0342 |
| −0.180 | 5.44×10¹⁷ | 0.1566 | −0.0193 | −0.0098 | 0.0524 | 0.0112 | 0.0741 |
| −0.160 | 1.18×10¹⁸ | 0.3393 | −0.0418 | −0.0212 | 0.1134 | 0.0243 | 0.1605 |
| −0.140 | 2.55×10¹⁸ | 0.7347 | −0.0905 | −0.0458 | 0.2455 | 0.0525 | 0.3474 |
| −0.120 | 5.52×10¹⁸ | 1.5890 | −0.1956 | −0.0992 | 0.5303 | 0.1136 | 0.7506 |
| −0.100 | 1.19×10¹⁹ | 3.4282 | −0.4209 | −0.2140 | 1.1409 | 0.2451 | 1.6155 |
| −0.080 | 2.57×10¹⁹ | 7.3564 | −0.8983 | −0.4594 | 2.4339 | 0.5256 | 3.4491 |
| −0.060 | 5.48×10¹⁹ | 15.6085 | −1.8839 | −0.9757 | 5.1006 | 1.1138 | 7.2401 |

Between those rows, the 1.0×10¹⁷ holes per cm³ of a net doping of 10¹⁷ have this σ/τ, in the same unit:

```
    0.028794    -0.003552    -0.001797
   -0.003552     0.009631     0.002059
   -0.001797     0.002059     0.013629
```

Dividing by ne²/mₑ = 0.2818, also in that unit, gives 1/m in 1/mₑ:

```
    0.10218    -0.01261    -0.00638
   -0.01261     0.03418     0.00731
   -0.00638     0.00731     0.04836
```

Its principal masses are 9.5 along (0.97, −0.19, −0.13), 20 along (0.18, 0.30, 0.94) and over 30 along (0.13, 0.94, −0.32). The conductivity mass of grains side by side is their harmonic mean, 16.2 mₑ. The Fermi level lies 0.224 eV from the edge, inside the gap, where one parabolic band of free electrons would hold 4.37×10¹⁵ per cm³. The density-of-states mass is therefore (1.00×10¹⁷/4.37×10¹⁵)^(2/3) = 8.07 mₑ.

With four different tenths of the k-points left out of the fit, though never the two at the edges, the conductivity mass is 16.25, 16.26, 16.25 and 16.27. Its largest change, 0.026 mₑ, is taken as the error from the sampling.

For electrons at 300 K, BoltzTraP2 returned these densities and conductivities, with σ/τ in 10¹⁶ S/(m s):

| Fermi level into the band (eV) | Electrons per cm³ | xx | xy | xz | yy | yz | zz |
| --- | --- | --- | --- | --- | --- | --- | --- |
| −0.275 | 1.38×10¹⁶ | 0.0170 | −0.0010 | −0.0010 | 0.0011 | 0.0001 | 0.0008 |
| −0.255 | 2.99×10¹⁶ | 0.0368 | −0.0021 | −0.0022 | 0.0025 | 0.0002 | 0.0018 |
| −0.235 | 6.48×10¹⁶ | 0.0798 | −0.0045 | −0.0047 | 0.0053 | 0.0005 | 0.0038 |
| −0.215 | 1.41×10¹⁷ | 0.1730 | −0.0098 | −0.0101 | 0.0116 | 0.0011 | 0.0083 |
| −0.195 | 3.05×10¹⁷ | 0.3750 | −0.0213 | −0.0220 | 0.0251 | 0.0025 | 0.0179 |
| −0.175 | 6.60×10¹⁷ | 0.8125 | −0.0461 | −0.0476 | 0.0544 | 0.0053 | 0.0388 |
| −0.155 | 1.43×10¹⁸ | 1.7599 | −0.0999 | −0.1031 | 0.1179 | 0.0115 | 0.0840 |
| −0.135 | 3.10×10¹⁸ | 3.8086 | −0.2160 | −0.2229 | 0.2554 | 0.0248 | 0.1817 |
| −0.115 | 6.69×10¹⁸ | 8.2266 | −0.4661 | −0.4810 | 0.5526 | 0.0532 | 0.3920 |
| −0.095 | 1.44×10¹⁹ | 17.6975 | −1.0005 | −1.0322 | 1.1938 | 0.1129 | 0.8408 |
| −0.075 | 3.09×10¹⁹ | 37.7454 | −2.1238 | −2.1907 | 2.5692 | 0.2332 | 1.7816 |
| −0.055 | 6.54×10¹⁹ | 79.0788 | −4.4053 | −4.5432 | 5.4871 | 0.4562 | 3.6836 |

Between those rows, the 1.0×10¹⁷ electrons per cm³ of a net doping of 10¹⁷ have this σ/τ, in the same unit:

```
    0.123126    -0.006989    -0.007213
   -0.006989     0.008242     0.000806
   -0.007213     0.000806     0.005883
```

Dividing by ne²/mₑ = 0.2818, also in that unit, gives 1/m in 1/mₑ:

```
    0.43693    -0.02480    -0.02560
   -0.02480     0.02925     0.00286
   -0.02560     0.00286     0.02088
```

Its principal masses are 2.3 along [1 0 0], over 30 along (0.07, 0.99, 0.15) and over 30 along (0.05, −0.15, 0.99). The conductivity mass of grains side by side is their harmonic mean, 6.16 mₑ. The Fermi level lies 0.224 eV from the edge, inside the gap, where one parabolic band of free electrons would hold 4.33×10¹⁵ per cm³. The density-of-states mass is therefore (1.00×10¹⁷/4.33×10¹⁵)^(2/3) = 8.11 mₑ.

With four different tenths of the k-points left out of the fit, though never the two at the edges, the conductivity mass is 6.173, 6.165, 6.179 and 6.170. Its largest change, 0.020 mₑ, is taken as the error from the sampling. BoltzTraP2's four fits and sums, for both carriers, took 29 s on 4 CPUs (AMD EPYC).

Hotter carriers reach further from the edge, where a band is no longer a parabola and other valleys begin:

| Carriers | T (K) | Lightest | Middle | Heaviest | Conductivity mass | Density-of-states mass |
| --- | --- | --- | --- | --- | --- | --- |
| holes | 300 | 9.48 | 20.2 | over 30 | 16.2 | 8.07 |
| holes | 600 | 16.4 | over 30 | over 30 | over 30 | 7.25 |
| holes | 900 | 23.9 | over 30 | over 30 | over 30 | 6.13 |
| electrons | 300 | 2.27 | over 30 | over 30 | 6.16 | 8.11 |
| electrons | 600 | 4.52 | 25.6 | over 30 | 11.0 | 7.90 |
| electrons | 900 | 7.32 | 29.9 | over 30 | 16.6 | 7.85 |

### Polarons

A carrier in a polar crystal polarises the ions round it, and drags that cloud along. The coupling comes from the gap between the electronic permittivity ε∞ and the static one ε₀, which were calculated with the infrared response:

```
    5.680     0.083     0.088
    0.083     5.823    -0.017
    0.088    -0.017     7.003
```

```
   22.911    -0.450     3.664
   -0.450    18.160    -1.449
    3.664    -1.449    24.385
```

For long waves along x, y and z the longitudinal modes are the zeros of ε(ω), and each contributes a part of 1/ε∞ − 1/ε₀, here divided by three for the mean over the directions. The strongest are:

| Wave along | Energy (meV) | Frequency (THz) | Part of 1/ε∞ − 1/ε₀ |
| --- | --- | --- | --- |
| y | 114.5 | 27.68 | 0.0056 |
| x | 114.6 | 27.71 | 0.0055 |
| z | 29.8 | 7.20 | 0.0041 |
| y | 36.1 | 8.73 | 0.0038 |
| x | 24.5 | 5.92 | 0.0037 |
| z | 27.4 | 6.63 | 0.0030 |
| x | 36.0 | 8.69 | 0.0030 |
| y | 117.4 | 28.40 | 0.0025 |
| x | 53.4 | 12.90 | 0.0025 |
| x | 126.6 | 30.62 | 0.0023 |
| z | 16.6 | 4.01 | 0.0022 |
| z | 117.2 | 28.34 | 0.0022 |
| y | 129.8 | 31.39 | 0.0021 |
| y | 58.9 | 14.24 | 0.0020 |
| z | 129.0 | 31.19 | 0.0020 |
| y | 21.0 | 5.08 | 0.0019 |
| y | 122.1 | 29.53 | 0.0019 |
| x | 125.5 | 30.35 | 0.0016 |
| z | 25.7 | 6.21 | 0.0016 |
| x | 125.4 | 30.31 | 0.0016 |
| x | 120.1 | 29.04 | 0.0016 |
| z | 128.7 | 31.13 | 0.0016 |
| y | 16.8 | 4.05 | 0.0016 |
| x | 26.9 | 6.50 | 0.0014 |
| x | 33.5 | 8.09 | 0.0014 |
| x | 25.3 | 6.12 | 0.0014 |
| z | 111.9 | 27.06 | 0.0013 |
| z | 24.7 | 5.98 | 0.0013 |
| y | 108.8 | 26.30 | 0.0011 |
| x | 119.5 | 28.91 | 0.0011 |

All of them add up to 0.1169. They are replaced by the one phonon that a slow carrier would absorb as often, which is 40.8 meV at 300 K.

For holes, with their conductivity mass at 300 K, Fröhlich's coupling is α = (1/ε∞ − 1/ε₀) √(m Ry/ħω) = 0.1169 × √(16.2 × 13.606/0.0408) = 8.61. Feynman's model ties the carrier by a spring to a second particle that stands for the cloud, and chooses its two frequencies v and w, in units of ω, to make the energy least. At 0 K they are 8.91 and 1.32, which binds the polaron by 439 meV. At 300 K the free energy is least for 12.75 and 2.15. The length √(ħ/mω) is 3.4 Å, so the radius is 3.4 × √(3v/(2(v² − w²))) = 1.2 Å. That is under 5 Å, no more than a few bonds, so the continuum fails: its binding isn't to be believed, and its mass and mobility aren't given. Such a carrier is likely to trap itself on one site and move by hopping.

For electrons, with their conductivity mass at 300 K, Fröhlich's coupling is α = (1/ε∞ − 1/ε₀) √(m Ry/ħω) = 0.1169 × √(6.16 × 13.606/0.0408) = 5.30. Feynman's model ties the carrier by a spring to a second particle that stands for the cloud, and chooses its two frequencies v and w, in units of ω, to make the energy least. At 0 K they are 4.19 and 2.06, which binds the polaron by 237 meV. At 300 K the free energy is least for 7.55 and 3.11. The length √(ħ/mω) is 5.5 Å, so the radius is 5.5 × √(3v/(2(v² − w²))) = 2.7 Å. That is under 5 Å, no more than a few bonds, so the continuum fails: its binding isn't to be believed, and its mass and mobility aren't given. Such a carrier is likely to trap itself on one site and move by hopping.

| Carriers | T (K) | Phonon (meV) | α | v | w | Radius (Å) |
| --- | --- | --- | --- | --- | --- | --- |
| holes | 300 | 40.8 | 8.61 | 12.75 | 2.15 | 1.2 |
| holes | 600 | 44.7 | 8.23 | 15.15 | 4.57 | 1.1 |
| holes | 900 | 45.5 | 8.15 | 18.74 | 7.52 | 0.99 |
| electrons | 300 | 40.8 | 5.30 | 7.55 | 3.11 | 2.7 |
| electrons | 600 | 44.7 | 5.07 | 10.95 | 5.98 | 2.3 |
| electrons | 900 | 45.5 | 5.02 | 14.78 | 9.15 | 2.1 |

The model takes one round, parabolic band, with its mass at 300 K in every row, and one phonon, and leaves out the short-range pull of the lattice, which can trap a carrier even where the radius is large.

### The undoped crystal, and its dopants

A band holds carriers as N = 2(m kT/2πħ²)^(3/2) levels at its edge would, with m the density-of-states mass above. Heat then excites nᵢ = √(N_c N_v) exp(−E_g/2kT) of each kind. The gap is 0.704 + 0.891 = 1.595 eV, with the correction from the dielectric-dependent hybrid of r²SCAN, and is kept at its value for atoms at rest. Hybrids differ in how much exact exchange they mix in, and so in the gap. In the calculation of this polymorph's optics, HSE06 widens it by 1.412 − 0.720 = 0.692 eV. That would multiply nᵢ at 300 K by exp((0.891 − 0.692) eV/2kT), which is about 47, and shows how uncertain nᵢ is.

| T (K) | N_c (per cm³) | N_v (per cm³) | E_g/2kT | nᵢ (per cm³) | Fermi level above the valence top (eV) |
| --- | --- | --- | --- | --- | --- |
| 300 | 5.79×10²⁰ | 5.75×10²⁰ | 30.85 | 2.30×10⁷ | 0.797 |
| 600 | 1.58×10²¹ | 1.38×10²¹ | 15.43 | 2.95×10¹⁴ | 0.794 |
| 900 | 2.87×10²¹ | 1.98×10²¹ | 10.28 | 8.14×10¹⁶ | 0.783 |

A singly charged acceptor that kept the band's shape would hold one of its holes as a hydrogen atom does. With the mean static permittivity of 21.82, it is bound by 13.606 eV × 16.2/21.82² = 464 meV, at a radius of 0.529 Å × 21.82/16.2 = 0.71 Å. That is under 5 Å, too small for this picture, so the real level depends on the dopant and is likely to be deep.

A singly charged donor that kept the band's shape would hold one of its electrons as a hydrogen atom does. With the mean static permittivity of 21.82, it is bound by 13.606 eV × 6.16/21.82² = 176 meV, at a radius of 0.529 Å × 21.82/6.16 = 1.9 Å. That is under 5 Å, too small for this picture, so the real level depends on the dopant and is likely to be deep.

### Limits

A mass's error bar is its largest change when a tenth of the k-points is left out of the fit. That covers the sampling alone, and not the functional or the model. Spin–orbit coupling is left out of S134, though heavy elements make up much of a band edge in the run that relaxed the cell, so that side's mass is uncertain. No Boltzmann mobility is given for holes. The holes' conductivity mass is over 3 electron masses, so they would go only about an atomic spacing between collisions, and band transport doesn't describe them. No Boltzmann mobility is given for electrons. The electrons' conductivity mass is over 3 electron masses, so they would go only about an atomic spacing between collisions, and band transport doesn't describe them. Whether the crystal can be doped is a question for its defects.
